# Infrared spectrum and reflectivity: KLuBr4, polymorph S2

The nominal charges in KLuBr4 are K +1, Lu +3 and Br -1.

## The lines

A vibration absorbs infrared light if it moves charge. Its dipole p is the sum over the atoms of the Born charge times the mass-weighted eigenvector over the root of the mass. The modes are from r²SCAN+rVV10 and the Born charges from r²SCAN, both in our DFT code. A line's strength, averaged over directions, is 974.88 |p|² in km/mol of cells, with p in e/√amu. For the strongest, at 163 cm⁻¹ (Au), that is 974.88 × 0.36337 = 354.2 km/mol, or 88.6 for each of the cell's 4 formula units.

| cm⁻¹ | µm | Symmetry | Strength (km/mol per formula unit) | Share of all (%) | Share along x, y, z (%) | Kinetic energy and motion |
| --- | --- | --- | --- | --- | --- | --- |
| 19.8 | 504.9 | Bu (⊥ b) | 0.270 | 0.1 | 29 0 71 | Br 57%, Lu 40% |
| 20.7 | 484.0 | Au (∥ b) | 0.101 | 0.0 | 0 100 0 | Br 63%, Lu 35% |
| 34.3 | 291.5 | Au (∥ b) | 3.29 | 0.6 | 0 100 0 | Br 76%, K 20% |
| 37.9 | 263.6 | Au (∥ b) | 0.0893 | 0.0 | 0 100 0 | Br 62%, Lu 38% |
| 42.2 | 236.9 | Bu (⊥ b) | 0.633 | 0.1 | 68 0 32 | Br 93% |
| 48.0 | 208.2 | Bu (⊥ b) | 8.32 | 1.6 | 89 0 11 | Br 80%, K 18% |
| 49.3 | 202.8 | Au (∥ b) | 0.811 | 0.2 | 0 100 0 | Br 85% |
| 58.1 | 172.2 | Au (∥ b) | 5.86 | 1.1 | 0 100 0 | Br 80% |
| 61.9 | 161.6 | Bu (⊥ b) | 1.61 | 0.3 | 77 0 23 | Br 82% |
| 68.2 | 146.7 | Bu (⊥ b) | 1.24 | 0.2 | 5 0 95 | Br 75%, Lu 16% |
| 68.4 | 146.3 | Au (∥ b) | 8.21 | 1.6 | 0 100 0 | Br 64%, Lu 27% |
| 75.8 | 132.0 | Au (∥ b) | 17.6 | 3.4 | 0 100 0 | Br 55%, K 43% |
| 79.3 | 126.2 | Bu (⊥ b) | 0.170 | 0.0 | 35 0 65 | K 71%, Br 24% |
| 85.3 | 117.3 | Bu (⊥ b) | 14.7 | 2.9 | 6 0 94 | Br 72% |
| 85.5 | 117.0 | Au (∥ b) | 0.501 | 0.1 | 0 100 0 | Br 67%, K 26% |
| 87.4 | 114.4 | Au (∥ b) | 10.3 | 2.0 | 0 100 0 | K 49%, Br 46% |
| 90.9 | 110.0 | Bu (⊥ b) | 11.4 | 2.2 | 67 0 33 | Br 61%, K 34% |
| 95.0 | 105.2 | Bu (⊥ b) | 26.1 | 5.1 | 38 0 62 | K 52%, Br 40% |
| 107.2 | 93.3 | Au (∥ b) | 16.6 | 3.2 | 0 100 0 | Br 67%, K 31% |
| 111.5 | 89.7 | Au (∥ b) | 11.3 | 2.2 | 0 100 0 | K 72%, Br 23% |
| 121.8 | 82.1 | Bu (⊥ b) | 47.8 | 9.3 | 42 0 58 | K 57%, Br 41% |
| 129.2 | 77.4 | Au (∥ b) | 14.5 | 2.8 | 0 100 0 | Br 89%; stretches Lu–Br |
| 130.1 | 76.8 | Bu (⊥ b) | 21.9 | 4.3 | 55 0 45 | Br 82%; stretches Lu–Br |
| 134.2 | 74.5 | Bu (⊥ b) | 8.89 | 1.7 | 20 0 80 | Br 89%; stretches Lu–Br |
| 136.2 | 73.4 | Au (∥ b) | 3.43 | 0.7 | 0 100 0 | Br 87%; stretches Lu–Br |
| 162.6 | 61.5 | Au (∥ b) | 88.6 | 17.3 | 0 100 0 | Br 68%, Lu 31%; stretches Lu–Br |
| 164.2 | 60.9 | Bu (⊥ b) | 22.9 | 4.5 | 0 0 100 | Br 76%, Lu 24%; stretches Lu–Br |
| 166.2 | 60.2 | Bu (⊥ b) | 11.4 | 2.2 | 33 0 67 | Br 76%, Lu 24%; stretches Lu–Br |
| 169.2 | 59.1 | Au (∥ b) | 2.96 | 0.6 | 0 100 0 | Br 95%; stretches Lu–Br |
| 177.6 | 56.3 | Bu (⊥ b) | 71.6 | 14.0 | 75 0 25 | Br 67%, Lu 32%; stretches Lu–Br |
| 181.5 | 55.1 | Au (∥ b) | 1.62 | 0.3 | 0 100 0 | Br 56%, Lu 43%; stretches Lu–Br |
| 184.7 | 54.1 | Bu (⊥ b) | 77.1 | 15.0 | 39 0 61 | Br 66%, Lu 34%; stretches Lu–Br |
| 205.6 | 48.6 | Au (∥ b) | 0.952 | 0.2 | 0 100 0 | Br 59%, Lu 40%; stretches Lu–Br |

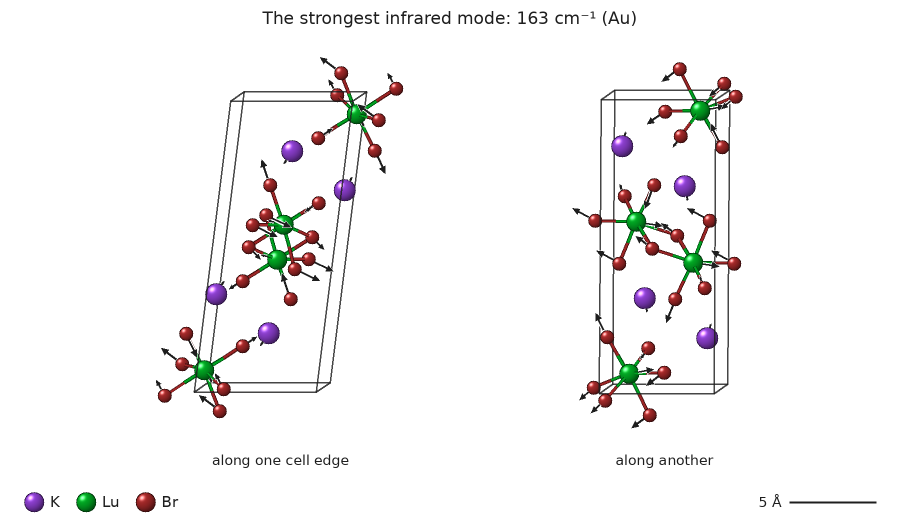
The strongest infrared mode of polymorph S2 of KLuBr4, at 163 cm⁻¹ (Au). Its kinetic energy and motion: Br 68%, Lu 31%; stretches Lu–Br. The arrows give the atoms' displacements, much enlarged and seen along two edges of the cell. Those under 15% of the largest are left out.

## The spectrum

A line's oscillator tensor is S(αβ) = 4π(e²/4πε₀) p(α) p(β)/V, with e²/4πε₀ = 14.400 eV Å and V = 804.01 Å³, times 521.47² to put it in cm⁻². With ε∞, from the permittivity's run, in the last row:

| cm⁻¹ | S xx | yy | zz | yz | xz | xy |
| --- | --- | --- | --- | --- | --- | --- |
| 19.8 | 20 | 0 | 48 | 0 | -31 | 0 |
| 20.7 | 0 | 25 | 0 | 0 | 0 | 0 |
| 34.3 | 0 | 827 | 0 | 0 | 0 | 0 |
| 37.9 | 0 | 22 | 0 | 0 | 0 | 0 |
| 42.2 | 108 | 0 | 50 | 0 | 74 | 0 |
| 48.0 | 1866 | 0 | 224 | 0 | -647 | 0 |
| 49.3 | 0 | 204 | 0 | 0 | 0 | 0 |
| 58.1 | 0 | 1471 | 0 | 0 | 0 | 0 |
| 61.9 | 312 | 0 | 92 | 0 | 169 | 0 |
| 68.2 | 16 | 0 | 296 | 0 | 69 | 0 |
| 68.4 | 0 | 2060 | 0 | 0 | 0 | 0 |
| 75.8 | 0 | 4418 | 0 | 0 | 0 | 0 |
| 79.3 | 15 | 0 | 28 | 0 | 20 | 0 |
| 85.3 | 205 | 0 | 3485 | 0 | -846 | 0 |
| 85.5 | 0 | 126 | 0 | 0 | 0 | 0 |
| 87.4 | 0 | 2592 | 0 | 0 | 0 | 0 |
| 90.9 | 1918 | 0 | 941 | 0 | -1343 | 0 |
| 95.0 | 2482 | 0 | 4065 | 0 | -3176 | 0 |
| 107.2 | 0 | 4180 | 0 | 0 | 0 | 0 |
| 111.5 | 0 | 2829 | 0 | 0 | 0 | 0 |
| 121.8 | 5015 | 0 | 6983 | 0 | 5918 | 0 |
| 129.2 | 0 | 3652 | 0 | 0 | 0 | 0 |
| 130.1 | 3012 | 0 | 2476 | 0 | 2731 | 0 |
| 134.2 | 447 | 0 | 1785 | 0 | 893 | 0 |
| 136.2 | 0 | 861 | 0 | 0 | 0 | 0 |
| 162.6 | 0 | 22238 | 0 | 0 | 0 | 0 |
| 164.2 | 16 | 0 | 5747 | 0 | 298 | 0 |
| 166.2 | 944 | 0 | 1907 | 0 | 1342 | 0 |
| 169.2 | 0 | 743 | 0 | 0 | 0 | 0 |
| 177.6 | 13490 | 0 | 4492 | 0 | 7784 | 0 |
| 181.5 | 0 | 406 | 0 | 0 | 0 | 0 |
| 184.7 | 7537 | 0 | 11828 | 0 | -9442 | 0 |
| 205.6 | 0 | 239 | 0 | 0 | 0 | 0 |
| ε∞ | 2.960 | 3.104 | 3.065 | 0.000 | 0.029 | 0.000 |

Each line is a damped oscillator, which adds S/(ω₀² − ω² − iγω) to ε∞. A harmonic calculation gives no γ, so for drawing and tabulating the curves it is set to 3 cm⁻¹ plus 2% of ω₀, which is a setting and not a result. The peaks' heights rest on that, and their areas don't. With the complex index N = √ε, the reflectivity at normal incidence is |(N − 1)/(N + 1)|² and the absorption coefficient is 4πω Im N, with ω in cm⁻¹. Where a line is strong enough for its longitudinal frequency to lie well above it compared with the damping, the real part of the permittivity along its polarisation is negative over much of the range between the two, so light of that polarisation is strongly reflected there (a reststrahlen band), with a peak reflectivity that depends on the assumed damping. The permittivity has off-diagonal entries, which mix the polarisations, so these curves from its diagonal are approximate.

| cm⁻¹ | ε xx (real, imaginary) | ε yy (real, imaginary) | ε zz (real, imaginary) | Reflectivity along x, y, z (%) | Mean absorption (cm⁻¹) |
| --- | --- | --- | --- | --- | --- |
| 4 | 5.74, 0.01 | 7.73, 0.02 | 5.95, 0.01 | 16.9 22.2 17.5 | 0.137 |
| 8 | 5.77, 0.02 | 7.80, 0.05 | 5.98, 0.02 | 17.0 22.3 17.6 | 0.597 |
| 12 | 5.83, 0.04 | 7.92, 0.08 | 6.04, 0.05 | 17.2 22.6 17.8 | 1.64 |
| 16 | 5.95, 0.09 | 8.13, 0.15 | 6.19, 0.15 | 17.5 23.1 18.2 | 4.94 |
| 20 | 5.89, 0.34 | 8.37, 0.48 | 5.85, 0.73 | 17.4 23.7 17.5 | 25.6 |
| 24 | 5.97, 0.13 | 8.53, 0.35 | 5.77, 0.14 | 17.6 24.0 17.0 | 11.5 |
| 28 | 6.21, 0.14 | 9.37, 0.64 | 5.96, 0.08 | 18.2 25.8 17.5 | 17.4 |
| 32 | 6.52, 0.20 | 11.04, 2.77 | 6.11, 0.09 | 19.1 29.8 18.0 | 63.0 |
| 36 | 7.02, 0.35 | 4.85, 3.70 | 6.28, 0.12 | 20.5 20.6 18.5 | 133 |
| 40 | 7.93, 0.90 | 6.43, 0.93 | 6.55, 0.28 | 22.8 19.2 19.2 | 66.5 |
| 44 | 8.95, 2.34 | 7.72, 0.66 | 6.56, 0.48 | 25.9 22.3 19.3 | 111 |
| 48 | 5.26, 9.95 | 8.83, 1.32 | 6.30, 1.32 | 36.2 25.0 19.1 | 445 |
| 52 | 1.59, 2.06 | 9.16, 1.38 | 6.07, 0.38 | 10.9 25.7 17.9 | 221 |
| 56 | 3.47, 0.78 | 11.28, 3.71 | 6.54, 0.28 | 9.7 30.8 19.2 | 190 |
| 60 | 4.52, 1.03 | 6.37, 4.07 | 7.01, 0.47 | 13.7 23.7 20.5 | 276 |
| 64 | 3.88, 0.86 | 9.45, 2.68 | 7.17, 0.63 | 11.3 27.1 20.9 | 205 |
| 68 | 4.51, 0.42 | 9.77, 8.21 | 7.32, 1.34 | 13.1 34.4 21.7 | 447 |
| 72 | 5.03, 0.32 | 8.63, 5.65 | 7.49, 0.72 | 14.7 29.5 21.7 | 338 |
| 76 | 5.57, 0.37 | 3.40, 13.76 | 8.62, 0.90 | 16.5 43.8 24.4 | 813 |
| 80 | 6.22, 0.58 | 1.01, 3.92 | 10.33, 1.97 | 18.4 22.7 28.1 | 554 |
| 84 | 7.14, 1.25 | 4.86, 3.57 | 11.50, 7.59 | 21.2 20.2 35.0 | 727 |
| 88 | 8.18, 2.72 | 1.60, 6.76 | 5.08, 5.62 | 24.8 31.6 26.0 | 1188 |
| 92 | 5.58, 5.91 | 1.87, 2.03 | 6.55, 6.33 | 27.1 10.5 28.7 | 1128 |
| 96 | 1.38, 5.56 | 3.98, 1.28 | 0.37, 8.48 | 28.2 12.4 38.5 | 1530 |
| 100 | 2.01, 1.53 | 5.93, 1.60 | 1.01, 2.30 | 7.9 18.5 13.9 | 712 |
| 104 | 3.41, 0.79 | 8.36, 3.96 | 3.08, 1.15 | 9.5 26.7 9.1 | 524 |
| 108 | 4.43, 0.68 | 3.72, 8.90 | 4.55, 0.96 | 13.0 34.6 13.7 | 952 |
| 112 | 5.47, 0.87 | 0.16, 6.69 | 6.00, 1.20 | 16.4 35.0 18.2 | 1048 |
| 116 | 6.90, 1.70 | 0.65, 2.25 | 7.97, 2.33 | 21.0 15.5 24.0 | 802 |
| 120 | 8.00, 5.73 | 2.69, 1.38 | 9.43, 7.88 | 29.0 8.7 33.7 | 1288 |
| 124 | 1.56, 5.46 | 4.47, 1.80 | 0.28, 7.31 | 27.4 14.9 36.2 | 1937 |
| 128 | 3.15, 4.09 | 4.97, 4.93 | 2.45, 4.46 | 20.3 24.1 22.1 | 1693 |
| 132 | 0.39, 3.84 | 1.47, 3.26 | 1.00, 4.70 | 25.0 18.1 26.0 | 2060 |
| 136 | 0.82, 1.59 | 2.39, 2.28 | 0.00, 2.86 | 9.9 12.1 23.5 | 1461 |
| 140 | 1.87, 0.75 | 3.01, 1.25 | 1.28, 1.18 | 3.9 9.2 5.4 | 646 |
| 144 | 2.64, 0.51 | 4.28, 1.02 | 2.42, 0.77 | 6.1 12.9 5.9 | 390 |
| 148 | 3.25, 0.44 | 5.64, 1.23 | 3.35, 0.70 | 8.5 17.3 9.2 | 354 |
| 152 | 3.82, 0.45 | 7.44, 1.97 | 4.28, 0.82 | 10.6 22.5 12.6 | 427 |
| 156 | 4.43, 0.54 | 10.26, 4.24 | 5.43, 1.26 | 12.9 29.9 16.7 | 684 |
| 160 | 5.17, 0.79 | 12.70, 13.35 | 6.97, 2.84 | 15.5 42.2 22.6 | 1603 |
| 164 | 6.05, 1.49 | -6.14, 18.27 | 5.25, 7.35 | 18.7 59.6 30.5 | 3600 |
| 168 | 6.46, 2.19 | -7.14, 6.10 | 1.41, 4.45 | 20.6 66.1 23.8 | 3221 |
| 172 | 8.40, 3.63 | -4.66, 2.65 | 3.38, 2.87 | 26.3 68.6 15.8 | 2577 |
| 176 | 8.59, 10.34 | -2.75, 1.39 | 4.92, 4.97 | 37.0 66.7 24.2 | 3159 |
| 180 | -0.52, 9.62 | -1.59, 1.07 | 3.42, 6.07 | 42.7 56.7 27.2 | 3702 |
| 184 | -1.23, 8.30 | -1.09, 0.74 | 1.44, 10.20 | 42.6 54.8 40.0 | 4158 |
| 188 | -4.04, 4.18 | -0.49, 0.46 | -4.53, 5.36 | 56.7 47.3 56.4 | 4240 |
| 192 | -2.43, 1.67 | -0.02, 0.33 | -2.90, 1.98 | 59.1 25.6 60.6 | 3095 |
| 196 | -1.22, 0.88 | 0.35, 0.26 | -1.56, 0.99 | 53.8 6.8 57.8 | 2203 |
| 200 | -0.45, 0.55 | 0.65, 0.24 | -0.71, 0.60 | 40.8 1.6 48.7 | 1521 |
| 204 | 0.08, 0.38 | 0.87, 0.30 | -0.13, 0.41 | 18.2 0.7 30.0 | 926 |
| 208 | 0.46, 0.28 | 0.92, 0.25 | 0.28, 0.30 | 4.3 0.4 9.1 | 504 |
| 212 | 0.75, 0.21 | 1.09, 0.15 | 0.60, 0.23 | 0.9 0.2 2.1 | 303 |
| 216 | 0.98, 0.17 | 1.25, 0.12 | 0.85, 0.18 | 0.2 0.4 0.4 | 213 |
| 220 | 1.17, 0.14 | 1.39, 0.10 | 1.05, 0.15 | 0.3 0.7 0.1 | 163 |
| 224 | 1.33, 0.12 | 1.50, 0.08 | 1.22, 0.12 | 0.6 1.1 0.3 | 131 |
| 228 | 1.46, 0.10 | 1.60, 0.07 | 1.36, 0.11 | 0.9 1.4 0.6 | 109 |
| 232 | 1.57, 0.08 | 1.69, 0.06 | 1.49, 0.09 | 1.3 1.7 1.0 | 92.5 |
| 236 | 1.67, 0.07 | 1.77, 0.06 | 1.59, 0.08 | 1.6 2.0 1.4 | 80.0 |
| 240 | 1.75, 0.06 | 1.85, 0.05 | 1.69, 0.07 | 2.0 2.3 1.7 | 70.2 |

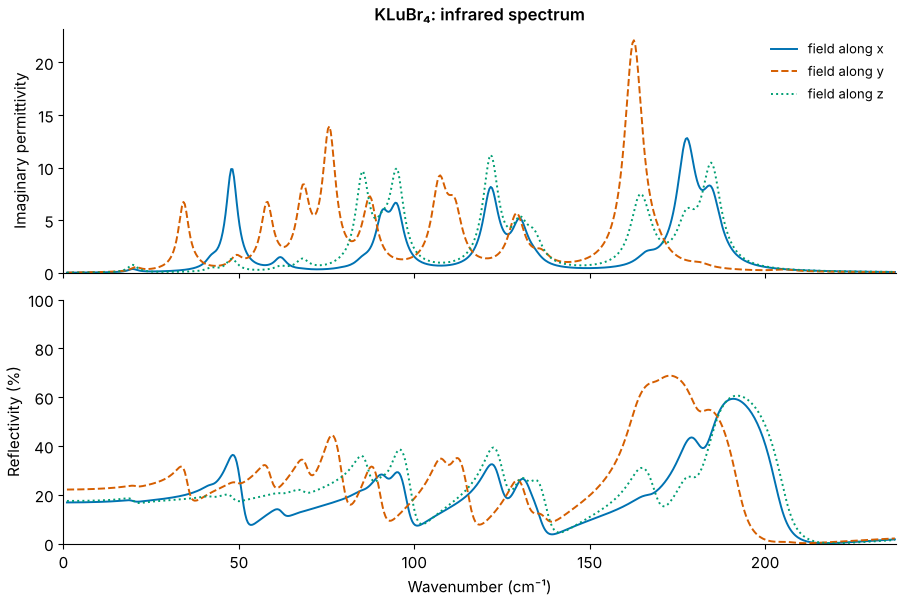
The imaginary permittivity (top) and the reflectivity at normal incidence (bottom) of polymorph S2 of KLuBr4, for light polarised along each Cartesian axis. Each line has an assumed width of 3 cm⁻¹ plus 2% of its frequency.

Without damping, the widest bands of negative permittivity are 185–204 cm⁻¹ along x; 163–181 cm⁻¹ along y; 185–205 cm⁻¹ along z. Even a weak mode's narrow break ends a band here, so the whole band can be wider.

## Error bars

The whole strength is 513 ± 45 km/mol per formula unit. Worked out again, it changes by 44.3 with the Born charges raised by the program's estimate of their error. With the field's response in HSE06 instead it is 514 km/mol per formula unit, which the error bar leaves out.

The error bars are numerical, and rounded up. They leave out the functional's own error, which is usually the larger, and all effects of temperature.

## Limits

Widths are assumed. Overtones, combinations, free carriers and the shifts that a powder's grains cause are left out.
